# The statistical mechanics of Ba12Mg7Be2As6Cl24

The nominal charges in Ba12Mg7Be2As6Cl24 are Ba +2, Mg +2, Be +2, As -3 and Cl -1. This works out the orderings within each of its polymorphs, which polymorph is lowest at each temperature, and whether it would split into other compounds. These energies come from a learned interatomic potential, not from DFT, and are for static structures at zero pressure. Heights are in meV per atom above the lowest state that the search found. A structure is given by its space group, its conventional cell in Å and degrees, and one atom of each site, with its Wyckoff position and fractional coordinates. Wave vectors and meshes refer to the primitive cell that was calculated, which isn't always the one printed. An atom's neighbours are those within 1.2 times the distance of its nearest, with each distance scaled by the two atoms' covalent radii, and any within the sum of those radii.

## Exchanges

The energy in eV to exchange two atoms and relax, from the cheapest to the dearest exchange tried:
In S1, in a cell of 51 atoms: Be with Mg, 0.74 to 1.52; Be with Ba, 1.56 to 7.00; Mg with Ba, 1.50 to 3.42; Cl with As, 1.40 to 5.24.
In S3, in a cell of 51 atoms: Be with Mg, 0.28 to 1.27; Be with Ba, 1.29 to 4.92; Mg with Ba, 0.78 to 2.96; Cl with As, 1.59 to 4.35.
In S4, in a cell of 51 atoms: Be with Mg, 0.25 to 0.92; Be with Ba, 1.15 to 6.04; Mg with Ba, 1.30 to 2.38; Cl with As, 0.94 to 5.03.
In S3853, in a cell of 51 atoms: Be with Mg, -0.07 to 0.22; Be with Ba, -0.32 to 2.30; Mg with Ba, -0.51 to 1.36; Cl with As, 0.12 to 3.73.

## Framework F1

Framework F1 was taken from state S1. In its cell of 51 atoms, Be and Mg share sites, which gives 36 arrangements. With the shared sites taken as alike it has space group P1, and 1 symmetry operations map the cell on itself. Symmetry leaves 36 distinct ones, and all were relaxed. In 2 the atoms left the framework as they relaxed.

At 300 K, kT = 0.02585 eV. For F1, the 10 largest terms g exp(−ΔE/kT), with ΔE in eV for the cell of 51 atoms above its lowest ordering, and g the number of arrangements that an ordering stands for:
1 × exp(−0.0000/0.02585) = 1
1 × exp(−0.7381/0.02585) = 3.99e-13
1 × exp(−0.9345/0.02585) = 2.002e-16
1 × exp(−0.9673/0.02585) = 5.621e-17
1 × exp(−1.0575/0.02585) = 1.718e-18
1 × exp(−1.0828/0.02585) = 6.445e-19
1 × exp(−1.1103/0.02585) = 2.23e-19
1 × exp(−1.1822/0.02585) = 1.378e-20
1 × exp(−1.2000/0.02585) = 6.924e-21
1 × exp(−1.2575/0.02585) = 7.51e-22
The other 26 orderings add 0.
Z = 1, so F = −kT ln Z = 0.0000 eV for the cell, or 0.00 meV/atom. The mean ΔE is 0.0000 eV, so S = ln Z + ⟨ΔE⟩/kT = 0.000 + 0.000 = 0.000 k for the cell, against ln 36 = 3.584 k for a random arrangement.

At 900 K, kT = 0.07756 eV. For F1, the 10 largest terms g exp(−ΔE/kT), with ΔE in eV for the cell of 51 atoms above its lowest ordering, and g the number of arrangements that an ordering stands for:
1 × exp(−0.0000/0.07756) = 1
1 × exp(−0.7381/0.07756) = 7.362e-05
1 × exp(−0.9345/0.07756) = 5.85e-06
1 × exp(−0.9673/0.07756) = 3.831e-06
1 × exp(−1.0575/0.07756) = 1.198e-06
1 × exp(−1.0828/0.07756) = 8.638e-07
1 × exp(−1.1103/0.07756) = 6.064e-07
1 × exp(−1.1822/0.07756) = 2.398e-07
1 × exp(−1.2000/0.07756) = 1.906e-07
1 × exp(−1.2575/0.07756) = 9.09e-08
The other 26 orderings add 5.183e-08.
Z = 1, so F = −kT ln Z = 0.0000 eV for the cell, or 0.00 meV/atom. The mean ΔE is 0.0001 eV, so S = ln Z + ⟨ΔE⟩/kT = 0.000 + 0.001 = 0.001 k for the cell, against ln 36 = 3.584 k for a random arrangement.

For F1 against temperature: the mean energy and the free energy of the arrangements (meV/atom above the lowest state, without vibrations), their entropy and heat capacity (k per atom), the lowest ordering's share, and the Warren–Cowley parameters of nearest shared sites (Be-Mg), which are negative where unlike neighbours are commoner than by chance. Where the atoms' sizes differ much, that shell can miss the longer bonds, and since the parameters are normalised by the overall composition they can then pass their usual bounds. An ordering's symmetry copies count as arrangements here. A random arrangement's entropy is 0.070 k per atom.
100 K: E 0.0, F 0.0, S 0.000, C 0.000, lowest 100%, α -0.16
200 K: E 0.0, F 0.0, S 0.000, C 0.000, lowest 100%, α -0.16
300 K: E 0.0, F 0.0, S 0.000, C 0.000, lowest 100%, α -0.16
450 K: E 0.0, F 0.0, S 0.000, C 0.000, lowest 100%, α -0.16
600 K: E 0.0, F 0.0, S 0.000, C 0.000, lowest 100%, α -0.16
750 K: E 0.0, F 0.0, S 0.000, C 0.000, lowest 100%, α -0.16
900 K: E 0.0, F 0.0, S 0.000, C 0.000, lowest 100%, α -0.16
1050 K: E 0.0, F 0.0, S 0.000, C 0.001, lowest 100%, α -0.16
1200 K: E 0.0, F 0.0, S 0.000, C 0.001, lowest 100%, α -0.16
1500 K: E +0.1, F 0.0, S 0.001, C 0.005, lowest 99%, α -0.16
1800 K: E +0.3, F -0.1, S 0.002, C 0.012, lowest 98%, α -0.16

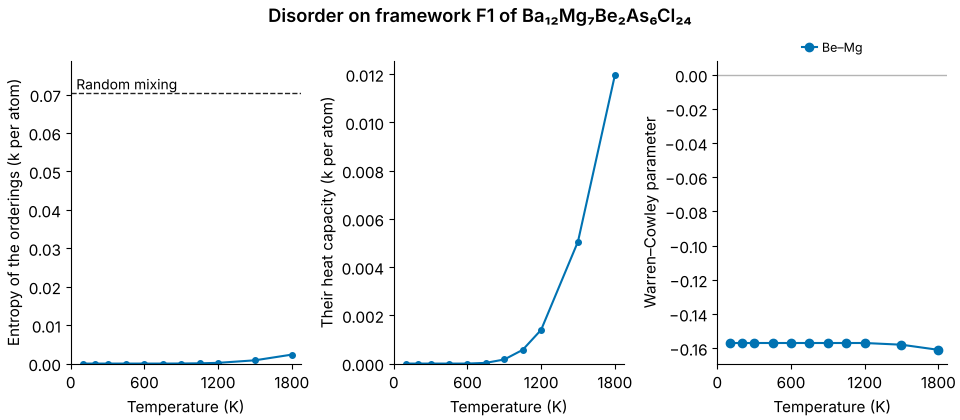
The orderings of framework F1 in equilibrium, without vibrations. Their entropy is 0.000 k per atom at 300 K and 0.000 at 900 K, against 0.070 for random mixing. A negative Warren–Cowley parameter means that unlike neighbours are commoner than by chance.

The lowest ordering of F1:
P1; a 7.127, b 11.708, c 17.234, α 89.6, β 86.7, γ 89.7
Ba 0.640 0.134 0.918
Ba 0.598 0.931 0.181
Ba 0.650 0.740 0.766
Ba 0.052 0.085 0.367
Ba 0.617 0.543 0.046
Ba 0.113 0.241 0.107
Ba 0.590 0.337 0.304
Ba 0.178 0.040 0.723
Ba 0.128 0.833 0.980
Ba 0.143 0.446 0.846
Ba 0.082 0.625 0.257
Ba 0.707 0.313 0.665
Mg 0.251 0.754 0.583
Mg 0.927 0.777 0.465
Mg 0.425 0.901 0.447
Mg 0.732 0.984 0.554
Mg 0.978 0.409 0.473
Mg 0.516 0.614 0.446
Mg 0.309 0.465 0.575
Be 0.286 0.101 0.521
Be 0.441 0.266 0.500
As 0.101 0.950 0.535
As 0.150 0.605 0.476
As 0.618 0.414 0.492
As 0.558 0.108 0.448
As 0.609 0.774 0.543
As 0.155 0.260 0.567
Cl 0.858 0.852 0.335
Cl 0.898 0.527 0.715
Cl 0.351 0.735 0.121
Cl 0.873 0.342 0.979
Cl 0.883 0.643 0.912
Cl 0.345 0.141 0.239
Cl 0.412 0.513 0.699
Cl 0.327 0.856 0.322
Cl 0.857 0.438 0.172
Cl 0.656 0.038 0.682
Cl 0.383 0.342 0.980
Cl 0.405 0.938 0.854
Cl 0.894 0.931 0.845
Cl 0.347 0.441 0.179
Cl 0.207 0.773 0.718
Cl 0.825 0.138 0.231
Cl 0.049 0.352 0.342
Cl 0.369 0.033 0.049
Cl 0.875 0.031 0.046
Cl 0.395 0.639 0.906
Cl 0.932 0.229 0.796
Cl 0.862 0.737 0.122
Cl 0.408 0.241 0.789
Cl 0.626 0.604 0.313
Ba has 7 to 9 As/Cl at 2.97–3.89 Å (uncounted ones from 3.82); Mg has 4 As/Cl at 2.34–2.74 Å; Be has 3 As at 2.15–2.28 Å.
Volume 28.15 Å³/atom. Energy 0.0 meV/atom.

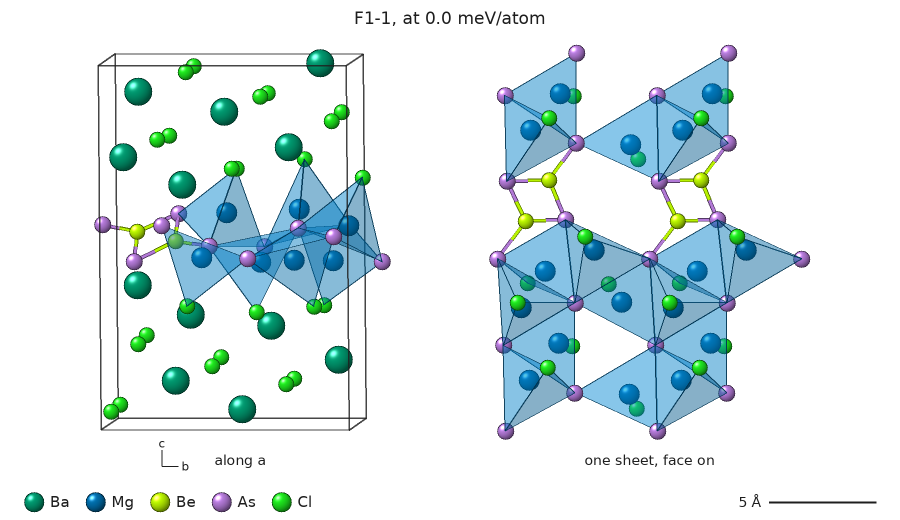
F1-1, at 0.0 meV/atom, seen along a (left) and as one sheet, face on (right), with its conventional cell outlined. Polyhedra are drawn round Mg, and the bonds of Ba are left out.

The special quasirandom structure of F1, relaxed:
P1; a 7.112, b 11.643, c 17.331, α 90.4, β 90.6, γ 91.3
Ba 0.627 0.874 0.085
Ba 0.609 0.074 0.814
Ba 0.622 0.268 0.233
Ba 0.070 0.908 0.628
Ba 0.627 0.461 0.952
Ba 0.122 0.769 0.894
Ba 0.609 0.664 0.706
Ba 0.143 0.967 0.274
Ba 0.122 0.175 0.018
Ba 0.134 0.571 0.147
Ba 0.127 0.375 0.739
Ba 0.683 0.680 0.353
Mg 0.335 0.894 0.451
Mg 0.912 0.237 0.527
Mg 0.434 0.097 0.562
Mg 0.742 0.012 0.460
Mg 0.399 0.675 0.527
Mg 0.520 0.393 0.546
Mg 0.184 0.485 0.373
Be 0.267 0.231 0.433
Be 0.001 0.572 0.499
As 0.106 0.061 0.466
As 0.160 0.397 0.509
As 0.709 0.574 0.526
As 0.567 0.888 0.564
As 0.592 0.219 0.454
As 0.151 0.703 0.417
Cl 0.851 0.167 0.660
Cl 0.912 0.468 0.288
Cl 0.364 0.268 0.881
Cl 0.871 0.667 0.021
Cl 0.870 0.366 0.090
Cl 0.357 0.865 0.765
Cl 0.426 0.493 0.278
Cl 0.309 0.135 0.686
Cl 0.881 0.561 0.821
Cl 0.574 0.945 0.342
Cl 0.385 0.668 0.019
Cl 0.385 0.074 0.149
Cl 0.876 0.079 0.162
Cl 0.359 0.566 0.833
Cl 0.221 0.237 0.313
Cl 0.850 0.865 0.771
Cl 0.197 0.645 0.641
Cl 0.373 0.976 0.955
Cl 0.872 0.976 0.955
Cl 0.381 0.368 0.091
Cl 0.890 0.773 0.211
Cl 0.877 0.268 0.877
Cl 0.383 0.770 0.212
Cl 0.540 0.394 0.688
Ba has 7 or 8 As/Cl at 2.98–3.89 Å (uncounted ones from 3.97); Mg has 4 As/Cl at 2.38–2.87 Å; Be has 3 or 4 As/Cl at 2.11–2.47 Å.
Volume 28.13 Å³/atom. Energy +38.0 meV/atom.

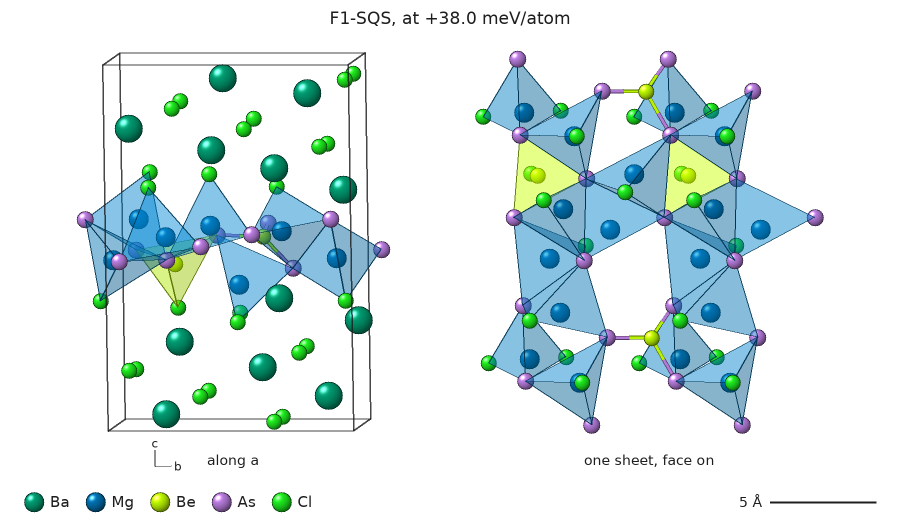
F1-SQS, at +38.0 meV/atom, seen along a (left) and as one sheet, face on (right), with its conventional cell outlined. Polyhedra are drawn round Mg and Be where four to nine neighbours enclose it, and the bonds of Ba are left out.

## Framework F2

Framework F2 was taken from state S3. In its cell of 51 atoms, Be and Mg share sites, which gives 36 arrangements. With the shared sites taken as alike it has space group P1, and 1 symmetry operations map the cell on itself. Symmetry leaves 36 distinct ones, and all were relaxed.

At 300 K, kT = 0.02585 eV. For F2, the 10 largest terms g exp(−ΔE/kT), with ΔE in eV for the cell of 51 atoms above its lowest ordering, and g the number of arrangements that an ordering stands for:
1 × exp(−0.0000/0.02585) = 1
1 × exp(−0.2839/0.02585) = 1.703e-05
1 × exp(−0.3780/0.02585) = 4.464e-07
1 × exp(−0.3815/0.02585) = 3.903e-07
1 × exp(−0.3903/0.02585) = 2.775e-07
1 × exp(−0.4133/0.02585) = 1.14e-07
1 × exp(−0.4478/0.02585) = 3.003e-08
1 × exp(−0.5929/0.02585) = 1.095e-10
1 × exp(−0.7904/0.02585) = 5.261e-14
1 × exp(−0.8981/0.02585) = 8.174e-16
The other 26 orderings add 6.661e-16.
Z = 1, so F = −kT ln Z = 0.0000 eV for the cell, or 0.00 meV/atom. The mean ΔE is 0.0000 eV, so S = ln Z + ⟨ΔE⟩/kT = 0.000 + 0.000 = 0.000 k for the cell, against ln 36 = 3.584 k for a random arrangement.

At 900 K, kT = 0.07756 eV. For F2, the 10 largest terms g exp(−ΔE/kT), with ΔE in eV for the cell of 51 atoms above its lowest ordering, and g the number of arrangements that an ordering stands for:
1 × exp(−0.0000/0.07756) = 1
1 × exp(−0.2839/0.07756) = 0.02573
1 × exp(−0.3780/0.07756) = 0.007642
1 × exp(−0.3815/0.07756) = 0.007308
1 × exp(−0.3903/0.07756) = 0.006522
1 × exp(−0.4133/0.07756) = 0.004848
1 × exp(−0.4478/0.07756) = 0.003108
1 × exp(−0.5929/0.07756) = 0.0004784
1 × exp(−0.7904/0.07756) = 3.747e-05
1 × exp(−0.8981/0.07756) = 9.35e-06
The other 26 orderings add 3.799e-05.
Z = 1.056, so F = −kT ln Z = -0.0042 eV for the cell, or -0.08 meV/atom. The mean ΔE is 0.0183 eV, so S = ln Z + ⟨ΔE⟩/kT = 0.054 + 0.235 = 0.290 k for the cell, against ln 36 = 3.584 k for a random arrangement.

For F2 against temperature: the mean energy and the free energy of the arrangements (meV/atom above the lowest state, without vibrations), their entropy and heat capacity (k per atom), the lowest ordering's share, and the Warren–Cowley parameters of nearest shared sites (Be-Mg), which are negative where unlike neighbours are commoner than by chance. Where the atoms' sizes differ much, that shell can miss the longer bonds, and since the parameters are normalised by the overall composition they can then pass their usual bounds. An ordering's symmetry copies count as arrangements here. A random arrangement's entropy is 0.070 k per atom.
100 K: E +6.9, F +6.9, S 0.000, C 0.000, lowest 100%, α 0.47
200 K: E +6.9, F +6.9, S 0.000, C 0.000, lowest 100%, α 0.47
300 K: E +6.9, F +6.9, S 0.000, C 0.000, lowest 100%, α 0.47
450 K: E +6.9, F +6.9, S 0.000, C 0.001, lowest 100%, α 0.47
600 K: E +7.0, F +6.9, S 0.001, C 0.005, lowest 99%, α 0.47
750 K: E +7.1, F +6.9, S 0.003, C 0.012, lowest 98%, α 0.46
900 K: E +7.3, F +6.8, S 0.006, C 0.020, lowest 95%, α 0.44
1050 K: E +7.6, F +6.7, S 0.009, C 0.027, lowest 90%, α 0.41
1200 K: E +8.0, F +6.6, S 0.013, C 0.033, lowest 85%, α 0.38
1500 K: E +8.9, F +6.1, S 0.021, C 0.038, lowest 74%, α 0.31
1800 K: E +9.9, F +5.5, S 0.028, C 0.039, lowest 63%, α 0.24

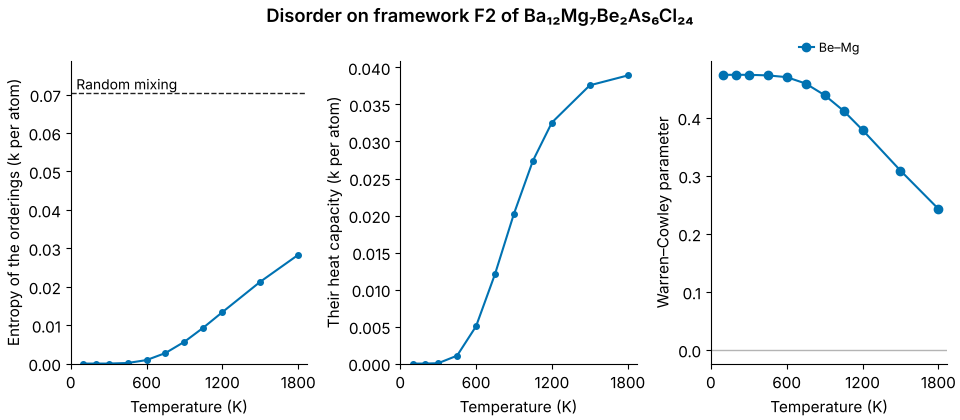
The orderings of framework F2 in equilibrium, without vibrations. Their entropy is 0.000 k per atom at 300 K and 0.006 at 900 K, against 0.070 for random mixing. A negative Warren–Cowley parameter means that unlike neighbours are commoner than by chance.

The lowest ordering of F2:
P1; a 7.188, b 11.741, c 17.368, α 82.6, β 84.8, γ 89.1
Ba 0.635 0.178 0.918
Ba 0.570 0.928 0.183
Ba 0.649 0.829 0.779
Ba 0.067 0.062 0.379
Ba 0.604 0.559 0.047
Ba 0.091 0.245 0.112
Ba 0.543 0.309 0.311
Ba 0.196 0.123 0.723
Ba 0.114 0.862 0.985
Ba 0.151 0.487 0.852
Ba 0.044 0.605 0.255
Ba 0.739 0.365 0.639
Mg 0.284 0.897 0.558
Mg 0.137 0.738 0.446
Mg 0.777 0.675 0.575
Mg 0.649 0.866 0.442
Mg 0.749 0.065 0.551
Mg 0.611 0.554 0.438
Mg 0.244 0.525 0.559
Be 0.115 0.366 0.470
Be 0.323 0.195 0.510
As 0.932 0.872 0.533
As 0.446 0.706 0.517
As 0.437 0.367 0.500
As 0.480 0.058 0.459
As 0.956 0.543 0.473
As 0.027 0.204 0.548
Cl 0.797 0.836 0.319
Cl 0.642 0.604 0.705
Cl 0.837 0.740 0.118
Cl 0.867 0.370 0.980
Cl 0.881 0.682 0.905
Cl 0.332 0.741 0.120
Cl 0.275 0.871 0.697
Cl 0.253 0.824 0.318
Cl 0.831 0.428 0.176
Cl 0.816 0.129 0.246
Cl 0.376 0.368 0.981
Cl 0.396 0.995 0.862
Cl 0.905 0.990 0.848
Cl 0.323 0.436 0.174
Cl 0.634 0.086 0.683
Cl 0.335 0.130 0.237
Cl 0.096 0.340 0.351
Cl 0.092 0.537 0.681
Cl 0.349 0.052 0.050
Cl 0.383 0.682 0.907
Cl 0.923 0.292 0.792
Cl 0.853 0.052 0.051
Cl 0.426 0.312 0.779
Cl 0.584 0.576 0.303
Ba has 7 to 9 As/Cl at 3.01–3.75 Å (uncounted ones from 3.62); Mg has 4 As/Cl at 2.32–2.72 Å; Be has 3 or 4 As/Cl at 2.14–2.41 Å.
Volume 28.39 Å³/atom. Energy +6.9 meV/atom.

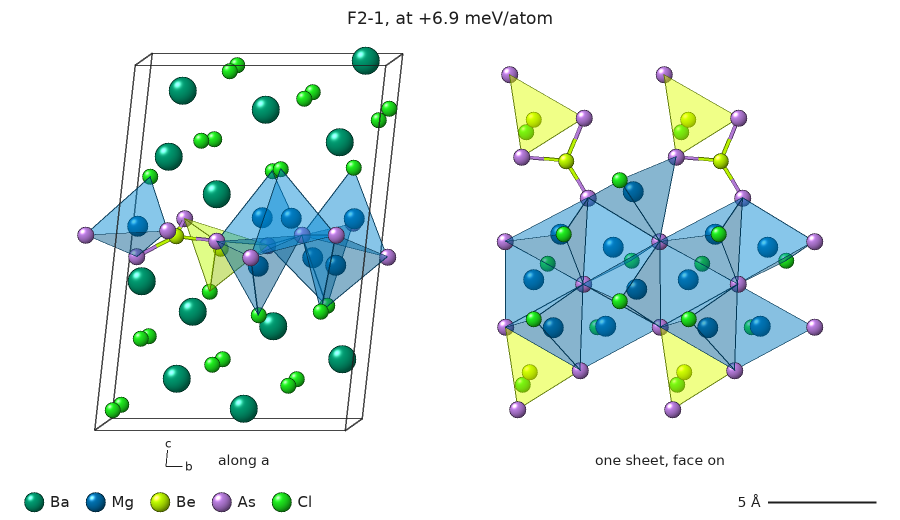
F2-1, at +6.9 meV/atom, seen along a (left) and as one sheet, face on (right), with its conventional cell outlined. Polyhedra are drawn round Mg and Be where four to nine neighbours enclose it, and the bonds of Ba are left out.

The special quasirandom structure of F2, relaxed:
P1; a 7.162, b 11.799, c 17.245, α 85.4, β 88.7, γ 89.6
Ba 0.577 0.157 0.915
Ba 0.556 0.927 0.184
Ba 0.560 0.767 0.785
Ba 0.083 0.073 0.379
Ba 0.568 0.545 0.053
Ba 0.065 0.237 0.111
Ba 0.552 0.315 0.313
Ba 0.106 0.095 0.725
Ba 0.065 0.849 0.985
Ba 0.088 0.465 0.853
Ba 0.042 0.607 0.255
Ba 0.739 0.392 0.628
Mg 0.179 0.749 0.449
Mg 0.847 0.705 0.575
Mg 0.697 0.871 0.440
Mg 0.775 0.076 0.545
Mg 0.379 0.195 0.540
Mg 0.635 0.576 0.440
Mg 0.293 0.549 0.569
Be 0.345 0.907 0.539
Be 0.129 0.381 0.471
As 0.001 0.896 0.531
As 0.495 0.730 0.527
As 0.449 0.398 0.489
As 0.496 0.046 0.453
As 0.990 0.560 0.482
As 0.030 0.228 0.551
Cl 0.820 0.840 0.316
Cl 0.859 0.617 0.708
Cl 0.812 0.735 0.119
Cl 0.819 0.352 0.980
Cl 0.820 0.657 0.915
Cl 0.307 0.735 0.120
Cl 0.352 0.909 0.659
Cl 0.277 0.816 0.320
Cl 0.817 0.422 0.176
Cl 0.809 0.129 0.245
Cl 0.330 0.353 0.984
Cl 0.332 0.960 0.855
Cl 0.827 0.959 0.837
Cl 0.308 0.431 0.180
Cl 0.582 0.144 0.655
Cl 0.326 0.131 0.236
Cl 0.076 0.348 0.353
Cl 0.352 0.553 0.708
Cl 0.314 0.040 0.047
Cl 0.318 0.657 0.916
Cl 0.845 0.282 0.788
Cl 0.816 0.040 0.048
Cl 0.333 0.275 0.792
Cl 0.610 0.580 0.304
Ba has 6 to 9 As/Cl at 3.00–3.93 Å (uncounted ones from 3.62); Mg has 4 As/Cl at 2.35–2.74 Å; Be has 4 As/Cl at 2.08–2.47 Å.
Volume 28.48 Å³/atom. Energy +26.6 meV/atom.

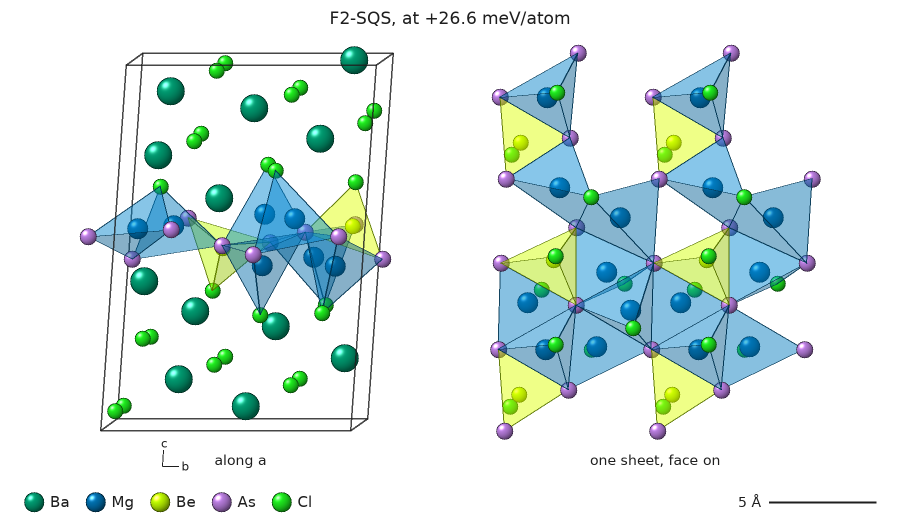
F2-SQS, at +26.6 meV/atom, seen along a (left) and as one sheet, face on (right), with its conventional cell outlined. Polyhedra are drawn round Mg and Be, and the bonds of Ba are left out.

## Framework F3

Framework F3 was taken from state S4. In its cell of 51 atoms, Be and Mg share sites, which gives 36 arrangements. With the shared sites taken as alike it has space group P1, and 1 symmetry operations map the cell on itself. Symmetry leaves 36 distinct ones, and all were relaxed.

At 300 K, kT = 0.02585 eV. For F3, the 10 largest terms g exp(−ΔE/kT), with ΔE in eV for the cell of 51 atoms above its lowest ordering, and g the number of arrangements that an ordering stands for:
1 × exp(−0.0000/0.02585) = 1
1 × exp(−0.2513/0.02585) = 5.996e-05
1 × exp(−0.2519/0.02585) = 5.856e-05
1 × exp(−0.3328/0.02585) = 2.568e-06
1 × exp(−0.3594/0.02585) = 9.171e-07
1 × exp(−0.3997/0.02585) = 1.93e-07
1 × exp(−0.4188/0.02585) = 9.21e-08
1 × exp(−0.5336/0.02585) = 1.086e-09
1 × exp(−0.7002/0.02585) = 1.728e-12
1 × exp(−0.7530/0.02585) = 2.243e-13
The other 26 orderings add 1.021e-14.
Z = 1, so F = −kT ln Z = 0.0000 eV for the cell, or 0.00 meV/atom. The mean ΔE is 0.0000 eV, so S = ln Z + ⟨ΔE⟩/kT = 0.000 + 0.001 = 0.001 k for the cell, against ln 36 = 3.584 k for a random arrangement.

At 900 K, kT = 0.07756 eV. For F3, the 10 largest terms g exp(−ΔE/kT), with ΔE in eV for the cell of 51 atoms above its lowest ordering, and g the number of arrangements that an ordering stands for:
1 × exp(−0.0000/0.07756) = 1
1 × exp(−0.2513/0.07756) = 0.03914
1 × exp(−0.2519/0.07756) = 0.03883
1 × exp(−0.3328/0.07756) = 0.01369
1 × exp(−0.3594/0.07756) = 0.009716
1 × exp(−0.3997/0.07756) = 0.005779
1 × exp(−0.4188/0.07756) = 0.004516
1 × exp(−0.5336/0.07756) = 0.001028
1 × exp(−0.7002/0.07756) = 0.00012
1 × exp(−0.7530/0.07756) = 6.076e-05
The other 26 orderings add 8.211e-05.
Z = 1.113, so F = −kT ln Z = -0.0083 eV for the cell, or -0.16 meV/atom. The mean ΔE is 0.0293 eV, so S = ln Z + ⟨ΔE⟩/kT = 0.107 + 0.378 = 0.485 k for the cell, against ln 36 = 3.584 k for a random arrangement.

For F3 against temperature: the mean energy and the free energy of the arrangements (meV/atom above the lowest state, without vibrations), their entropy and heat capacity (k per atom), the lowest ordering's share, and the Warren–Cowley parameters of nearest shared sites (Be-Mg), which are negative where unlike neighbours are commoner than by chance. Where the atoms' sizes differ much, that shell can miss the longer bonds, and since the parameters are normalised by the overall composition they can then pass their usual bounds. An ordering's symmetry copies count as arrangements here. A random arrangement's entropy is 0.070 k per atom.
100 K: E +8.0, F +8.0, S 0.000, C 0.000, lowest 100%, α 0.71
200 K: E +8.0, F +8.0, S 0.000, C 0.000, lowest 100%, α 0.71
300 K: E +8.0, F +8.0, S 0.000, C 0.000, lowest 100%, α 0.71
450 K: E +8.1, F +8.0, S 0.001, C 0.003, lowest 100%, α 0.71
600 K: E +8.1, F +8.0, S 0.002, C 0.010, lowest 98%, α 0.70
750 K: E +8.3, F +8.0, S 0.005, C 0.019, lowest 95%, α 0.68
900 K: E +8.6, F +7.9, S 0.010, C 0.026, lowest 90%, α 0.64
1050 K: E +9.0, F +7.7, S 0.014, C 0.031, lowest 84%, α 0.61
1200 K: E +9.4, F +7.5, S 0.018, C 0.034, lowest 77%, α 0.57
1500 K: E +10.3, F +6.9, S 0.026, C 0.035, lowest 65%, α 0.49
1800 K: E +11.2, F +6.2, S 0.032, C 0.035, lowest 54%, α 0.43

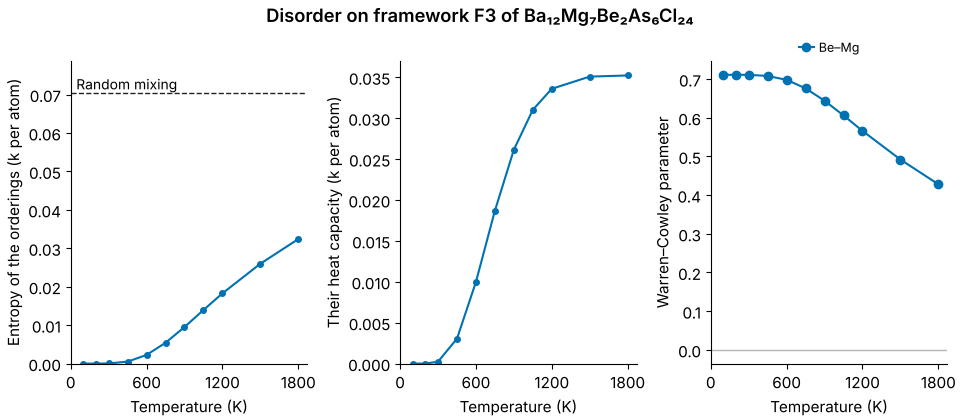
The orderings of framework F3 in equilibrium, without vibrations. Their entropy is 0.000 k per atom at 300 K and 0.010 at 900 K, against 0.070 for random mixing. A negative Warren–Cowley parameter means that unlike neighbours are commoner than by chance.

The lowest ordering of F3:
P1; a 7.115, b 11.732, c 17.481, α 82.5, β 84.3, γ 89.1
Ba 0.666 0.188 0.925
Ba 0.603 0.937 0.184
Ba 0.695 0.845 0.778
Ba 0.101 0.064 0.376
Ba 0.625 0.572 0.045
Ba 0.122 0.259 0.110
Ba 0.597 0.317 0.304
Ba 0.243 0.139 0.721
Ba 0.148 0.873 0.983
Ba 0.174 0.502 0.843
Ba 0.064 0.618 0.257
Ba 0.784 0.378 0.651
Mg 0.334 0.901 0.560
Mg 0.201 0.740 0.454
Mg 0.831 0.685 0.573
Mg 0.691 0.863 0.447
Mg 0.800 0.083 0.548
Mg 0.645 0.570 0.439
Mg 0.268 0.444 0.533
Be 0.931 0.366 0.461
Be 0.393 0.210 0.498
As 0.982 0.884 0.533
As 0.997 0.558 0.467
As 0.592 0.353 0.492
As 0.527 0.059 0.458
As 0.488 0.702 0.532
As 0.088 0.230 0.539
Cl 0.834 0.844 0.320
Cl 0.791 0.616 0.712
Cl 0.864 0.751 0.117
Cl 0.896 0.386 0.978
Cl 0.913 0.696 0.906
Cl 0.358 0.752 0.120
Cl 0.853 0.130 0.240
Cl 0.299 0.830 0.323
Cl 0.859 0.445 0.168
Cl 0.688 0.101 0.681
Cl 0.397 0.385 0.978
Cl 0.434 0.008 0.861
Cl 0.946 0.003 0.847
Cl 0.347 0.446 0.180
Cl 0.316 0.885 0.699
Cl 0.366 0.143 0.236
Cl 0.017 0.341 0.347
Cl 0.207 0.472 0.665
Cl 0.380 0.061 0.052
Cl 0.416 0.693 0.900
Cl 0.964 0.294 0.800
Cl 0.888 0.062 0.050
Cl 0.473 0.319 0.788
Cl 0.609 0.585 0.306
Ba has 7 to 9 As/Cl at 3.00–3.80 Å (uncounted ones from 3.85); Mg has 4 As/Cl at 2.36–2.82 Å; Be has 3 or 4 As/Cl at 2.08–2.42 Å.
Volume 28.23 Å³/atom. Energy +8.0 meV/atom.

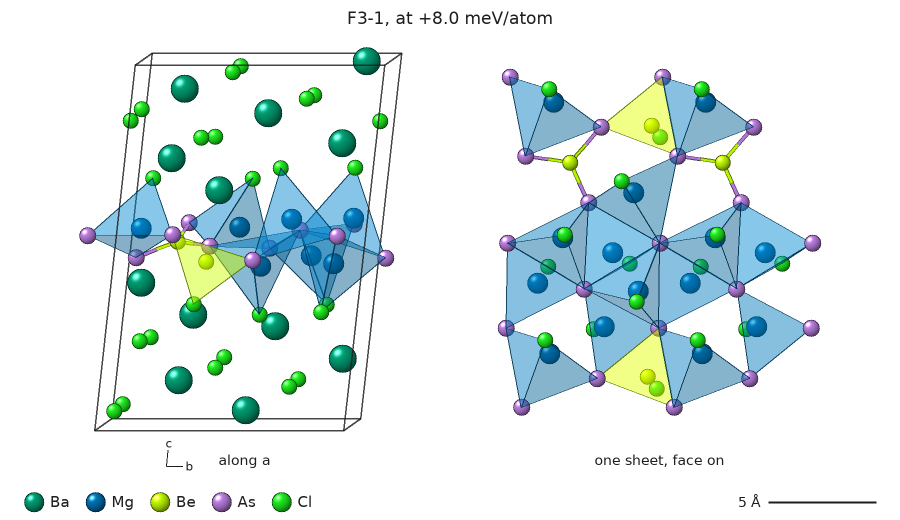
F3-1, at +8.0 meV/atom, seen along a (left) and as one sheet, face on (right), with its conventional cell outlined. Polyhedra are drawn round Mg and Be where four to nine neighbours enclose it, and the bonds of Ba are left out.

The special quasirandom structure of F3, relaxed:
P1; a 7.118, b 11.774, c 17.499, α 84.1, β 85.0, γ 88.4
Ba 0.658 0.182 0.925
Ba 0.602 0.944 0.182
Ba 0.673 0.833 0.780
Ba 0.094 0.063 0.373
Ba 0.623 0.572 0.045
Ba 0.124 0.261 0.111
Ba 0.607 0.327 0.304
Ba 0.202 0.121 0.725
Ba 0.140 0.869 0.985
Ba 0.160 0.494 0.845
Ba 0.066 0.624 0.257
Ba 0.714 0.375 0.658
Mg 0.349 0.898 0.554
Mg 0.206 0.743 0.445
Mg 0.849 0.683 0.569
Mg 0.707 0.858 0.438
Mg 0.797 0.073 0.550
Mg 0.376 0.221 0.505
Mg 0.313 0.506 0.533
Be 0.934 0.368 0.468
Be 0.680 0.568 0.442
As 0.992 0.881 0.528
As 0.006 0.560 0.463
As 0.600 0.383 0.483
As 0.536 0.050 0.453
As 0.513 0.698 0.516
As 0.039 0.234 0.557
Cl 0.852 0.853 0.311
Cl 0.822 0.614 0.706
Cl 0.861 0.752 0.116
Cl 0.891 0.380 0.979
Cl 0.900 0.691 0.908
Cl 0.357 0.755 0.119
Cl 0.853 0.136 0.237
Cl 0.312 0.830 0.318
Cl 0.861 0.451 0.170
Cl 0.648 0.089 0.680
Cl 0.392 0.385 0.982
Cl 0.417 0.998 0.863
Cl 0.924 0.994 0.848
Cl 0.354 0.452 0.183
Cl 0.310 0.870 0.693
Cl 0.365 0.149 0.238
Cl 0.027 0.332 0.353
Cl 0.287 0.488 0.670
Cl 0.376 0.062 0.051
Cl 0.405 0.685 0.900
Cl 0.937 0.298 0.795
Cl 0.887 0.062 0.050
Cl 0.433 0.294 0.798
Cl 0.646 0.589 0.325
Ba has 7 to 9 As/Cl at 3.02–3.67 Å (uncounted ones from 3.72); Mg has 3 or 4 As/Cl at 2.38–2.71 Å; Be has 4 As/Cl at 2.08–2.38 Å.
Volume 28.49 Å³/atom. Energy +21.5 meV/atom.

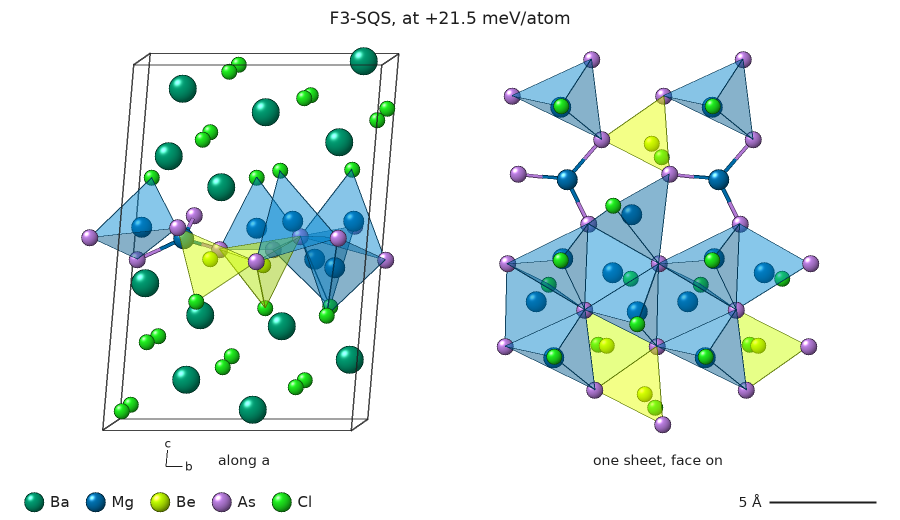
F3-SQS, at +21.5 meV/atom, seen along a (left) and as one sheet, face on (right), with its conventional cell outlined. Polyhedra are drawn round Mg and Be where four to nine neighbours enclose it, and the bonds of Ba are left out.

## Framework F4

Framework F4 was taken from state S3853. In its cell of 51 atoms, Be and Mg share sites, which gives 36 arrangements. With the shared sites taken as alike it has space group P1, and 1 symmetry operations map the cell on itself. Symmetry leaves 36 distinct ones, and all were relaxed. In 17 the atoms left the framework as they relaxed.

At 300 K, kT = 0.02585 eV. For F4, the 10 largest terms g exp(−ΔE/kT), with ΔE in eV for the cell of 51 atoms above its lowest ordering, and g the number of arrangements that an ordering stands for:
1 × exp(−0.0000/0.02585) = 1
1 × exp(−0.2368/0.02585) = 0.000105
1 × exp(−0.4762/0.02585) = 9.99e-09
1 × exp(−0.8330/0.02585) = 1.013e-14
1 × exp(−0.8658/0.02585) = 2.855e-15
1 × exp(−0.8989/0.02585) = 7.92e-16
1 × exp(−0.9201/0.02585) = 3.493e-16
1 × exp(−0.9867/0.02585) = 2.656e-17
1 × exp(−0.9926/0.02585) = 2.117e-17
1 × exp(−0.9967/0.02585) = 1.804e-17
The other 26 orderings add 0.
Z = 1, so F = −kT ln Z = 0.0000 eV for the cell, or 0.00 meV/atom. The mean ΔE is 0.0000 eV, so S = ln Z + ⟨ΔE⟩/kT = 0.000 + 0.001 = 0.001 k for the cell, against ln 36 = 3.584 k for a random arrangement.

At 900 K, kT = 0.07756 eV. For F4, the 10 largest terms g exp(−ΔE/kT), with ΔE in eV for the cell of 51 atoms above its lowest ordering, and g the number of arrangements that an ordering stands for:
1 × exp(−0.0000/0.07756) = 1
1 × exp(−0.2368/0.07756) = 0.04718
1 × exp(−0.4762/0.07756) = 0.002154
1 × exp(−0.8330/0.07756) = 2.164e-05
1 × exp(−0.8658/0.07756) = 1.419e-05
1 × exp(−0.8989/0.07756) = 9.252e-06
1 × exp(−0.9201/0.07756) = 7.042e-06
1 × exp(−0.9867/0.07756) = 2.984e-06
1 × exp(−0.9926/0.07756) = 2.766e-06
1 × exp(−0.9967/0.07756) = 2.623e-06
The other 26 orderings add 1.354e-05.
Z = 1.049, so F = −kT ln Z = -0.0037 eV for the cell, or -0.07 meV/atom. The mean ΔE is 0.0117 eV, so S = ln Z + ⟨ΔE⟩/kT = 0.048 + 0.151 = 0.199 k for the cell, against ln 36 = 3.584 k for a random arrangement.

For F4 against temperature: the mean energy and the free energy of the arrangements (meV/atom above the lowest state, without vibrations), their entropy and heat capacity (k per atom), the lowest ordering's share, and the Warren–Cowley parameters of nearest shared sites (Be-Mg), which are negative where unlike neighbours are commoner than by chance. Where the atoms' sizes differ much, that shell can miss the longer bonds, and since the parameters are normalised by the overall composition they can then pass their usual bounds. An ordering's symmetry copies count as arrangements here. A random arrangement's entropy is 0.070 k per atom.
100 K: E +110.4, F +110.4, S 0.000, C 0.000, lowest 100%, α 1.00; 100% has left the framework
200 K: E +110.4, F +110.4, S 0.000, C 0.000, lowest 100%, α 1.00; 100% has left the framework
300 K: E +110.4, F +110.4, S 0.000, C 0.000, lowest 100%, α 1.00; 100% has left the framework
450 K: E +110.4, F +110.4, S 0.000, C 0.002, lowest 100%, α 1.00; 100% has left the framework
600 K: E +110.5, F +110.4, S 0.001, C 0.004, lowest 99%, α 0.99; 100% has left the framework
750 K: E +110.6, F +110.4, S 0.002, C 0.007, lowest 97%, α 0.97; 100% has left the framework
900 K: E +110.7, F +110.4, S 0.004, C 0.009, lowest 95%, α 0.94; 100% has left the framework
1050 K: E +110.8, F +110.3, S 0.006, C 0.012, lowest 93%, α 0.91; 100% has left the framework
1200 K: E +111.0, F +110.2, S 0.007, C 0.014, lowest 90%, α 0.88; 100% has left the framework
1500 K: E +111.4, F +110.0, S 0.011, C 0.020, lowest 84%, α 0.80; 100% has left the framework
1800 K: E +112.0, F +109.6, S 0.015, C 0.029, lowest 77%, α 0.72; 99% has left the framework

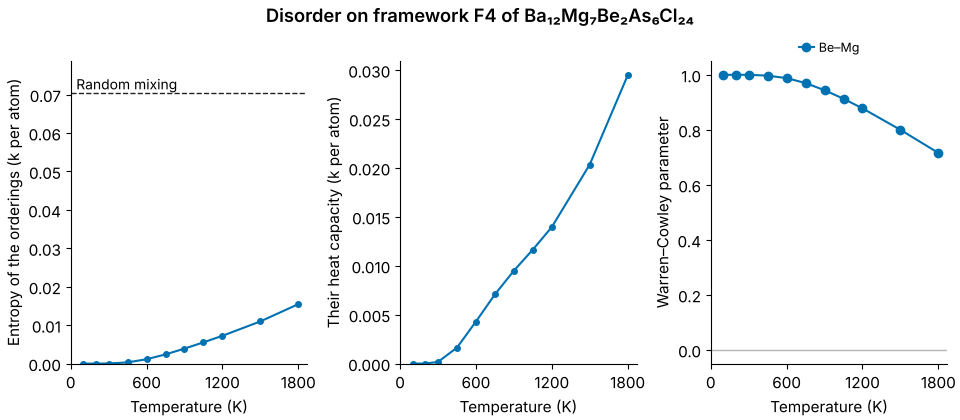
The orderings of framework F4 in equilibrium, without vibrations. Their entropy is 0.000 k per atom at 300 K and 0.004 at 900 K, against 0.070 for random mixing. A negative Warren–Cowley parameter means that unlike neighbours are commoner than by chance; up to 100% of the weight is on orderings that left the framework.

The lowest ordering of F4:
P1; a 7.895, b 11.385, c 16.400, α 87.2, β 86.6, γ 89.9
Ba 0.990 0.707 0.572
Ba 0.804 0.898 0.027
Ba 0.403 0.791 0.402
Ba 0.107 0.277 0.566
Ba 0.336 0.634 0.147
Ba 0.622 0.450 0.500
Ba 0.648 0.520 0.939
Ba 0.200 0.532 0.795
Ba 0.865 0.578 0.270
Ba 0.144 0.251 0.026
Ba 0.478 0.274 0.240
Ba 0.696 0.228 0.755
Mg 0.149 0.990 0.186
Mg 0.414 0.968 0.955
Mg 0.500 0.842 0.746
Mg 0.871 0.137 0.302
Mg 0.616 0.987 0.213
Mg 0.795 0.011 0.496
Mg 0.956 0.888 0.816
Be 0.336 0.091 0.423
Be 0.146 0.968 0.642
As 0.597 0.031 0.371
As 0.134 0.991 0.507
As 0.414 0.056 0.101
As 0.183 0.810 0.717
As 0.654 0.976 0.840
As 0.878 0.100 0.152
Cl 0.180 0.110 0.316
Cl 0.119 0.003 0.923
Cl 0.671 0.873 0.603
Cl 0.402 0.362 0.662
Cl 0.354 0.623 0.548
Cl 0.485 0.756 0.994
Cl 0.934 0.695 0.899
Cl 0.140 0.798 0.272
Cl 0.567 0.630 0.772
Cl 0.014 0.490 0.455
Cl 0.621 0.777 0.215
Cl 0.755 0.705 0.428
Cl 0.907 0.461 0.669
Cl 0.466 0.535 0.324
Cl 0.980 0.690 0.104
Cl 0.733 0.199 0.564
Cl 0.650 0.467 0.125
Cl 0.151 0.402 0.192
Cl 0.068 0.110 0.713
Cl 0.433 0.313 0.877
Cl 0.792 0.330 0.340
Cl 0.260 0.511 0.987
Cl 0.925 0.348 0.881
Cl 0.371 0.273 0.434
Ba has 7 to 9 As/Cl at 2.92–3.73 Å (uncounted ones from 3.68); Mg has 4 As/Cl at 2.39–2.70 Å; Be has 3 or 4 As/Cl at 2.11–2.31 Å.
Volume 28.82 Å³/atom. Energy +110.4 meV/atom.

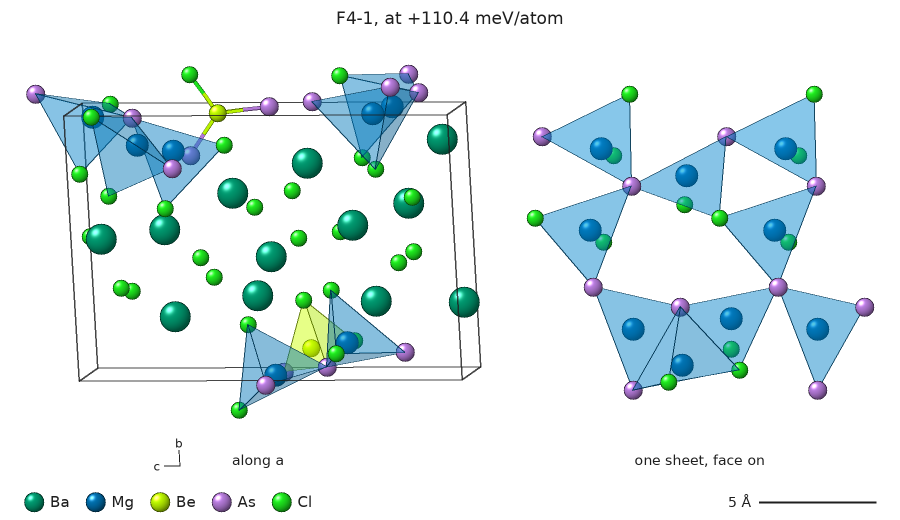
F4-1, at +110.4 meV/atom, seen along a (left) and as one sheet, face on (right), with its conventional cell outlined. Polyhedra are drawn round Mg and Be where four to nine neighbours enclose it, and the bonds of Ba are left out.

The special quasirandom structure of F4, relaxed:
P1; a 7.818, b 11.508, c 16.886, α 90.3, β 96.3, γ 93.5
Ba 0.867 0.222 0.290
Ba 0.811 0.182 0.964
Ba 0.983 0.196 0.587
Ba 0.073 0.548 0.456
Ba 0.348 0.434 0.878
Ba 0.579 0.514 0.538
Ba 0.705 0.511 0.096
Ba 0.241 0.530 0.206
Ba 0.843 0.488 0.781
Ba 0.119 0.799 0.967
Ba 0.487 0.767 0.758
Ba 0.856 0.838 0.272
Mg 0.152 0.052 0.827
Mg 0.411 0.127 0.152
Mg 0.319 0.938 0.558
Mg 0.878 0.899 0.702
Mg 0.629 0.059 0.773
Mg 0.779 0.918 0.494
Mg 0.271 0.955 0.356
Be 0.559 0.970 0.004
Be 0.981 0.040 0.130
As 0.637 0.007 0.618
As 0.072 0.008 0.460
As 0.429 0.973 0.889
As 0.160 0.059 0.233
As 0.691 0.013 0.117
As 0.868 0.947 0.848
Cl 0.181 0.962 0.687
Cl 0.126 0.061 0.035
Cl 0.590 0.981 0.372
Cl 0.379 0.483 0.375
Cl 0.277 0.348 0.540
Cl 0.498 0.295 0.012
Cl 0.972 0.327 0.129
Cl 0.109 0.249 0.776
Cl 0.517 0.319 0.209
Cl 0.935 0.455 0.618
Cl 0.619 0.263 0.804
Cl 0.791 0.331 0.447
Cl 0.908 0.499 0.285
Cl 0.468 0.505 0.713
Cl 0.991 0.418 0.942
Cl 0.762 0.714 0.447
Cl 0.666 0.618 0.905
Cl 0.163 0.653 0.819
Cl 0.206 0.745 0.335
Cl 0.567 0.677 0.209
Cl 0.799 0.701 0.669
Cl 0.339 0.586 0.031
Cl 0.987 0.708 0.123
Cl 0.325 0.720 0.569
Ba has 6 to 9 As/Cl at 2.95–3.86 Å (uncounted ones from 3.56); Mg has 4 As/Cl at 2.36–2.88 Å; Be has 2 or 3 As/Cl at 2.07–2.26 Å.
Volume 29.55 Å³/atom. Energy +133.7 meV/atom.

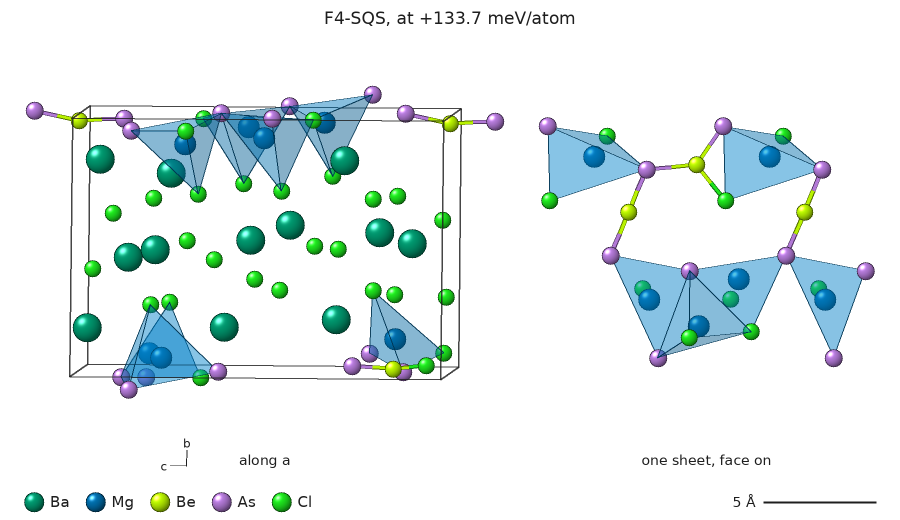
F4-SQS, at +133.7 meV/atom, seen along a (left) and as one sheet, face on (right), with its conventional cell outlined. Polyhedra are drawn round Mg, and the bonds of Ba are left out.

## Competing phases

145 phases of these elements were relaxed in the same potential. They are known or predicted structures, some with an element swapped. The lowest mixture of them with the composition Ba12Mg7Be2As6Cl24, by shares of the atoms, with formation energies in eV per atom:
0.1961 of Mg3As2 (Ia-3), -0.7812
0.0980 of MgBe2As2 (P-3m1), -0.4727
0.7059 of BaCl2 (Pnma), -2.8863
The mixture's formation energy is -2.2369 and that of the lowest state of Ba12Mg7Be2As6Cl24 is -2.1568 eV per atom, so the crystal lies 80.1 meV/atom above the mixture at 0 K, without zero-point energy. At 0 K in this potential, Ba12Mg7Be2As6Cl24 is unstable against decomposition into Mg3As2, MgBe2As2 and BaCl2. A competing phase that the list lacks would raise that height.

Other phases, with the space group that each started in, its formation energy in eV per atom and its height in meV per atom above that mixture's plane, which isn't unique, as the mixture has fewer phases than elements:
MgCl2 (R-3m) -2.114, 0
BeAs2 (C2/c) -0.266, 0
BaCl2 (Fm-3m) -2.885, +1
MgCl2 (P-3m1) -2.113, +1
BaCl2 (P-62m) -2.884, +2
MgCl2 (Pnma) -2.111, +3
BeAs2 (P21/c) -0.262, +4
Ba2MgCl6 (P21/c) -2.625, +4
Mg3As2 (P42/nmc) -0.763, +18
Mg3As2 (P-3m1) -0.763, +18
MgCl2 (Pnnm) -2.095, +19
BaMg2Cl6 (P-31m) -2.346, +26
BaMgCl4 (Pbcn) -2.463, +38
BaMgCl4 (Pnna) -2.456, +44
MgAs4 (P41212) -0.296, +98
MgAs4 (P21/c) -0.294, +100
BaMg2As2 (P-3m1) -1.139, +106
BaBeCl4 (P21/c) -2.264, +108
MgAs2 (I4122) -0.413, +110
BaBeCl4 (Pnna) -2.260, +111
Be3As2 (P42/nmc) -0.203, +115
BaBeCl4 (Pbcn) -2.253, +119
BaBe3As3 (Pm-3n) -0.619, +135
BaBe2As2 (I4/mmm) -0.799, +137
BaMg2As2 (Pnma) -1.100, +145
Be3As2 (Ia-3) -0.173, +145
MgAs2 (P21/c) -0.377, +146
BaBe2As2 (Pnma) -0.750, +186
As (R-3m) 0.000, +200
As (Cmce) 0.004, +204
BaAs8 (P-1) -0.334, +231
Ba2As7Cl (P21/m) -0.857, +239
Ba4AsCl5 (Immm) -2.467, +240
BaMgAs2 (Fmm2) -1.023, +241
BeCl2 (I41/acd) -1.613, +244
Ba3As14 (P21/c) -0.536, +244
BaAs10 (Cmc21) -0.249, +250
Ba2Mg2As3 (C2/m) -1.159, +256
BeCl2 (Ibam) -1.595, +262
BaAs3 (C2/m) -0.756, +266
BeCl2 (I-43m) -1.571, +286
BeCl2 (P3221) -1.566, +290
BaAs3 (P21/c) -0.719, +302
BaAs4 (P41212) -0.546, +311
As (Pm-3m) 0.123, +323
Ba3Mg2As4 (C2/m) -1.177, +333
Ba3AsCl3 (Pm-3m) -2.287, +344
BaAs2 (Pc) -0.937, +358
BaAs2 (P21/c) -0.932, +363
BaAs2 (P21/m) -0.916, +379
Be (P63/mmc) 0.000, +397
Ba3Be2As4 (C2/m) -0.936, +403
Ba5As9 (Fdd2) -0.969, +404
Ba2As3 (P21/c) -1.086, +428
Ba2As3 (P2/c) -1.073, +441
Be (P42/mnm) 0.054, +451
Ba3As4 (Fdd2) -1.153, +456
MgBe13 (Fm-3c) 0.007, +459
Ba2BeAs2 (Ibam) -1.087, +466
Ba2MgAs2 (Ibam) -1.239, +469
Be (Im-3m) 0.099, +496
Ba2AsCl (R-3m) -1.936, +503
BaAs (P-62m) -1.260, +583
BaBe13 (Fm-3c) 0.029, +647
Ba11As10 (Immm) -1.255, +666
Ba11As10 (I4/mmm) -1.255, +666
Ba5As4 (Cmce) -1.309, +716
Ba5As4 (Pnma) -1.309, +716
As2Cl (C2/m) -0.260, +736
Ba8As5Cl (I-4) -1.503, +745
Ba6As3Cl2 (C2/m) -1.677, +749
Ba4As3 (I-43d) -1.255, +822
Ba4As2Cl (R-3m) -1.539, +879
Ba3As2 (I-42d) -1.288, +883
Ba20As13 (Fdd2) -1.276, +915
Ba3As2 (Ia-3) -1.227, +944
Ba5As3 (P63/mcm) -1.207, +1046
MgCl4 (C2/m) -1.257, +1046
BaCl4 (P-1) -1.669, +1098
Mg (P63/mmc) 0.000, +1169
Mg (P63/mmc) 0.007, +1176
Mg (Im-3m) 0.030, +1198
Mg (I4/mmm) 0.030, +1198
AsCl3 (P212121) -0.724, +1266
AsCl3 (Pnma) -0.724, +1266
BaMg13 (Fm-3c) -0.036, +1298
BaMg12 (I4/mmm) -0.047, +1300
BaMg11 (I41/amd) -0.053, +1308
Ba2Mg17 (R-3m) -0.073, +1339
Ba2Mg17 (P63/mmc) -0.073, +1340
Ba2As (I4/mmm) -1.013, +1377
Ba2As (P-3m1) -1.012, +1378
BaMg5 (P6/mmm) -0.077, +1478
As3Cl11 (Cm) -0.581, +1494
BaMg5 (Cmcm) -0.033, +1522
MgCl6 (P-1) -0.833, +1552
Ba6Mg23 (Fm-3m) -0.088, +1560
Ba7As3 (P63mc) -0.927, +1573
Ba2Mg7 (R-3m) -0.080, +1603
Ba5As2 (C2/c) -0.856, +1690
BaMg3 (Cmcm) -0.040, +1708
BaMg3 (Fm-3m) -0.039, +1709
AsCl5 (Cmc21) -0.465, +1724
AsCl5 (P4/n) -0.458, +1731
AsCl5 (Pmmn) -0.456, +1733
AsCl5 (P63/mmc) -0.453, +1736
BaMg2 (P63/mmc) -0.112, +1828
BaMg2 (Fd-3m) -0.103, +1838
BaMg2 (Imma) -0.060, +1881
AsCl6 (R-3m) -0.327, +1919
Ba3As (R-3m) -0.713, +1951
Ba2Mg3 (Fdd2) -0.046, +2049
AsCl11 (P-1) -0.208, +2180
Ba6Mg7 (R-3m) -0.041, +2197
BaMg (P4/mmm) -0.086, +2241
BaMg (Pm-3m) -0.086, +2241
BaMg (Pmma) -0.086, +2241
Ba3Mg2 (P4/mmm) -0.065, +2494
Ba5Mg3 (P4/mmm) -0.066, +2551
Cl2 (Cmce) 0.000, +2587
Ba2Mg (I4/mmm) -0.060, +2653
Cl2 (P42/ncm) 0.080, +2667
Ba2Mg (C2/m) -0.015, +2698
Ba2Mg (Ibam) -0.007, +2706
Ba5Mg2 (Ibam) -0.003, +2820
Ba3Mg (P4/mmm) -0.035, +2871
Ba3Mg (P63/mmc) 0.023, +2930
Ba3Mg (Fm-3m) 0.050, +2957
Ba3Mg (I4/mmm) 0.061, +2967
Ba4Mg (I4/mmm) -0.023, +2999
Ba5Mg (P4/mmm) -0.017, +3083
Ba13Mg2 (P-1) 0.029, +3206
Ba8Mg (I4/mmm) 0.019, +3247
Ba7Mg (Fm-3m) 0.058, +3254
Ba (Im-3m) 0.000, +3485
Ba (Cmcm) 0.000, +3485
Ba (Fm-3m) 0.014, +3500

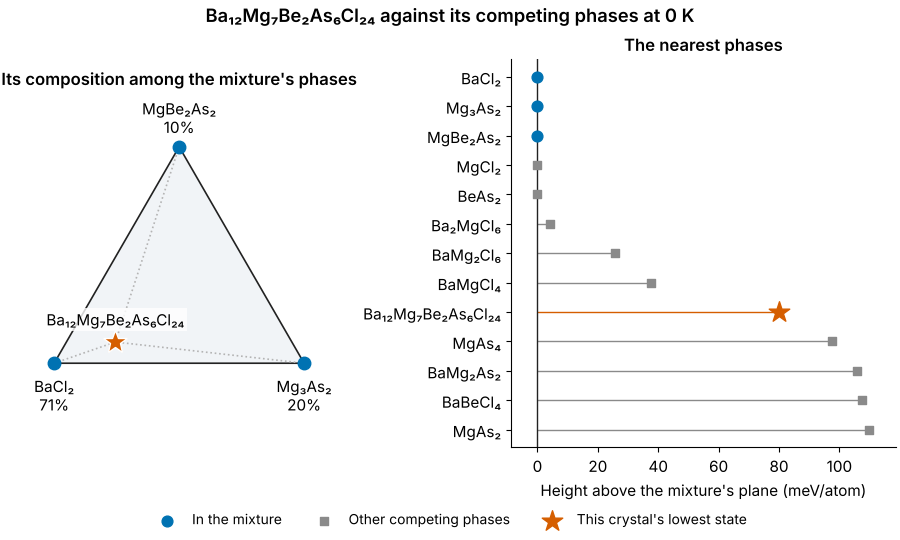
At 0 K the lowest state of Ba12Mg7Be2As6Cl24 lies 80.1 meV/atom above the lowest mixture of the competing phases that were tried, which by shares of the atoms is 71% BaCl2, 20% Mg3As2 and 10% MgBe2As2. On the right, the lowest form of each nearby phase is set against a plane through the mixture's energies. With fewer phases than elements that plane isn't unique, so the other phases' heights depend on its choice.

## The polymorphs against temperature

A polymorph is one ordered structure, or one framework with all its orderings, and states of nearly the same structure count as one. Its free energy is its static energy, with the free energy of its own orderings if it has any, plus harmonic vibrations, which for a framework are interpolated between those of up to three orderings. The symmetry copies of a framework's lowest ordering don't count as entropy in it, though some may remain where its symmetry wasn't found. Polymorphs don't mix: at each temperature the crystal takes the one of lowest free energy. The harmonic estimate flatters floppy frameworks, above all when hot, and knows nothing of melting. Orderings are worked out for only a few frameworks at most, so any other polymorph has no entropy of mixing, and its free energy is an upper bound.

The polymorphs in order of free energy at 300 K, with the space group (at a tolerance of its own, so it can differ from the other tables') and the volume in Å³/atom of the lowest state, and the energy in meV per atom above the products: static, and then the free energy at 100, 300, 600 and 900 K:
F1, P1, 28.15: +80.1; +80.3, +79.4, +78.3, +77.3 (orderings of one framework)
F2, P1, 28.39: +87.0; +87.3, +86.8, +86.2, +85.7 (orderings of one framework)
F3, P1, 28.23: +88.1; +88.3, +87.8, +87.3, +86.6 (orderings of one framework)
S6, P1, 28.41: +88.3; +88.5, +88.3, +88.1, +87.9
S7, P1, 28.44: +88.3; +88.6, +88.6, +88.5, +88.5
S11, P1, 28.40: +90.4; +90.7, +89.9, +89.0, +88.2
S10, P1, 28.14: +90.4; +90.6, +90.0, +89.2, +88.6
S14, P1, 28.45: +91.5; +91.6, +90.7, +89.5, +88.5
S12, P1, 28.59: +91.5; +91.4, +90.9, +90.2, +89.5
S13, P1, 28.42: +91.5; +91.8, +91.0, +90.3, +89.5
S34, P1, 26.42: +93.1; +92.4, +91.1, +89.1, +87.0
S16, P1, 28.39: +91.9; +92.0, +91.1, +90.1, +89.0
S15, P1, 28.14: +91.7; +92.0, +91.4, +90.8, +90.3
S47, P1, 28.60: +94.0; +94.0, +92.5, +90.7, +88.9
S82, P1, 26.38: +96.0; +95.0, +93.3, +90.7, +88.1

Would Ba12Mg7Be2As6Cl24 split into other compounds? At each temperature in K, its lowest polymorph, that polymorph's free energy in meV per atom above the products', so that it splits where this is positive, and the reaction:
0 (static): S1, +80.1; Ba12Mg7Be2As6Cl24 → 2 Mg3As2 + MgBe2As2 + 12 BaCl2
100: F1, +80.3; Ba12Mg7Be2As6Cl24 → 2 Mg3As2 + MgBe2As2 + 12 BaCl2
200: F1, +79.8; Ba12Mg7Be2As6Cl24 → 2 Mg3As2 + MgBe2As2 + 12 BaCl2
300: F1, +79.4; Ba12Mg7Be2As6Cl24 → 2 Mg3As2 + MgBe2As2 + 12 BaCl2
450: F1, +78.8; Ba12Mg7Be2As6Cl24 → 2 Mg3As2 + MgBe2As2 + 12 BaCl2
600: F1, +78.3; Ba12Mg7Be2As6Cl24 → 2 Mg3As2 + MgBe2As2 + 12 BaCl2
750: F1, +77.8; Ba12Mg7Be2As6Cl24 → 2 Mg3As2 + MgBe2As2 + 12 BaCl2
900: F1, +77.3; Ba12Mg7Be2As6Cl24 → 2 Mg3As2 + MgBe2As2 + 12 BaCl2

In this potential, at 100, 200, 300, 450, 600, 750 and 900 K Ba12Mg7Be2As6Cl24 is unstable, and would split into BaCl2, Mg3As2 and MgBe2As2. The products are the lowest mixture of the competing phases at each temperature, as ordered harmonic solids or ideal gases at 1 bar. There are no liquids, so a temperature at which a gas appears is rough. They form no solid solutions, which flatters a hot crystal. Nothing here says how fast it would split.

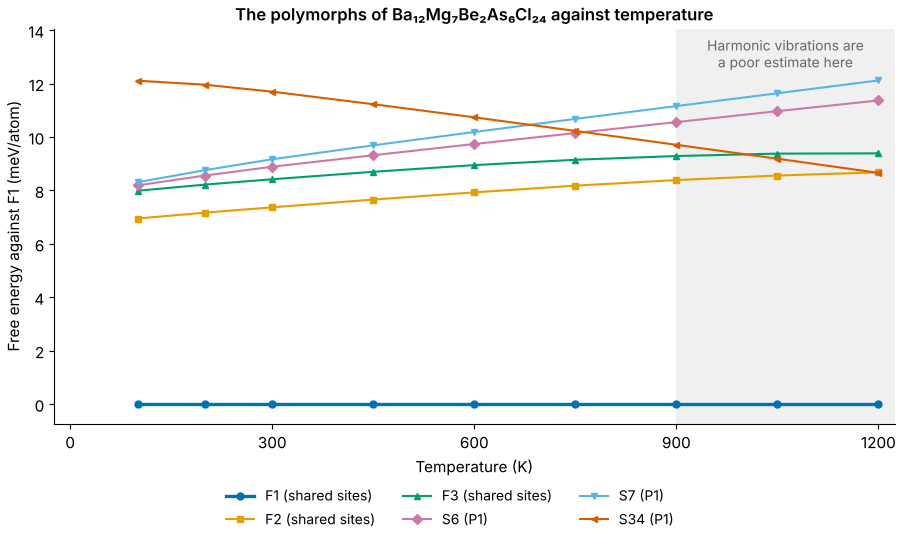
The free energies of the 6 polymorphs that come nearest to the lowest at some temperature up to 900 K, each with harmonic vibrations and any orderings of its own. The lowest is F1 from 100 to 900 K. The next is F2 at 300 K, 7.4 meV/atom higher, and F2 at 900 K, 8.4 meV/atom higher.

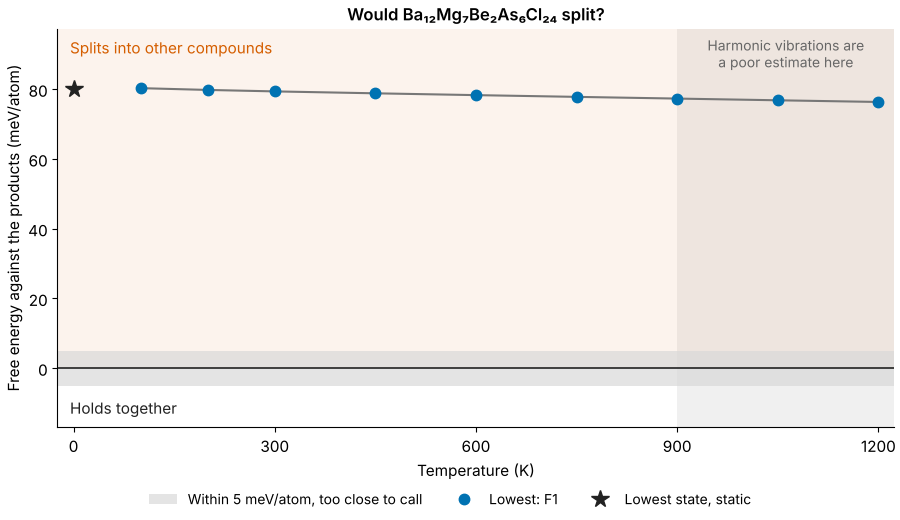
The free energy of the lowest polymorph against the lowest products at each temperature, in the learned potential with harmonic vibrations on both sides. It lies at +79.4 meV/atom at 300 K and +77.3 at 900 K. The products are BaCl2, Mg3As2 and MgBe2As2 at 300 K, and the same at 900 K. They form no solid solutions, and nothing is allowed to melt.
